# Local structure and the atoms' vibrations: BeCr2Pt2F12, polymorph S10

The nominal charges in BeCr2Pt2F12 are Be +2, Cr +3, Pt +2 and F -1.

The phonons here are calculated in the learned interatomic potential that was used for the structure search.

Total scattering and X-ray absorption fine structure see distances between atoms, blurred by vibration. Neighbours tend to move together, so the blur is less than their separate motions would give. For two atoms joined by the unit vector d, the mean square relative displacement is σ² = d·U₁·d + d·U₂·d − 2⟨(d·u₁)(d·u₂)⟩, where U is an atom's own mean square displacement and the last term is summed over all the phonons with their phases.

## Polymorph S10

The phonons are the learned potential's, from a supercell of 3434 atoms and a mesh of 14×12×4 wave vectors. Distances are those of its static structure, with no thermal expansion.

### Near contacts

Each row is a set of contacts that symmetry makes equal, in the first shell of its two elements. Two elements are listed if their shortest distance is within 1.25 times the larger of their nearest-neighbour distances. A shell ends at the widest gap in their distances that begins within 1.35 times the shortest. σ² is in Å². The last column is the share of the two atoms' separate motion at 300 K that their moving together removes.

| Pair | Length (Å) | In the primitive cell | σ² at 20 K | σ² at 100 K | σ² at 200 K | σ² at 300 K | σ² at 450 K | σ² at 600 K | Correlation |
| --- | --- | --- | --- | --- | --- | --- | --- | --- | --- |
| Be–F | 1.531 | 1 | 0.0034 | 0.0034 | 0.0034 | 0.0036 | 0.0040 | 0.0046 | 76% |
| Be–F | 1.535 | 1 | 0.0034 | 0.0034 | 0.0035 | 0.0036 | 0.0041 | 0.0047 | 72% |
| Be–F | 1.538 | 1 | 0.0035 | 0.0035 | 0.0036 | 0.0038 | 0.0043 | 0.0050 | 76% |
| Be–F | 1.540 | 1 | 0.0034 | 0.0035 | 0.0035 | 0.0037 | 0.0042 | 0.0049 | 74% |
| Be–F | 1.540 | 1 | 0.0035 | 0.0035 | 0.0035 | 0.0037 | 0.0042 | 0.0049 | 80% |
| Be–F | 1.541 | 1 | 0.0035 | 0.0035 | 0.0036 | 0.0037 | 0.0042 | 0.0049 | 75% |
| Be–F | 1.542 | 1 | 0.0036 | 0.0036 | 0.0036 | 0.0038 | 0.0044 | 0.0051 | 72% |
| Be–F | 1.546 | 1 | 0.0036 | 0.0036 | 0.0036 | 0.0038 | 0.0044 | 0.0051 | 76% |
| Cr–F | 1.867 | 1 | 0.0022 | 0.0022 | 0.0023 | 0.0026 | 0.0032 | 0.0040 | 75% |
| Cr–F | 1.867 | 1 | 0.0022 | 0.0022 | 0.0023 | 0.0026 | 0.0032 | 0.0040 | 75% |
| Cr–F | 1.898 | 1 | 0.0022 | 0.0022 | 0.0024 | 0.0027 | 0.0034 | 0.0042 | 73% |
| Cr–F | 1.900 | 1 | 0.0023 | 0.0023 | 0.0025 | 0.0029 | 0.0036 | 0.0045 | 78% |
| Cr–F | 1.900 | 1 | 0.0023 | 0.0023 | 0.0025 | 0.0028 | 0.0036 | 0.0044 | 74% |
| Cr–F | 1.902 | 1 | 0.0023 | 0.0023 | 0.0025 | 0.0028 | 0.0036 | 0.0044 | 75% |
| Cr–F | 1.905 | 1 | 0.0025 | 0.0026 | 0.0028 | 0.0032 | 0.0041 | 0.0051 | 70% |
| Cr–F | 1.906 | 1 | 0.0024 | 0.0024 | 0.0026 | 0.0029 | 0.0037 | 0.0046 | 71% |
| Cr–F | 1.907 | 1 | 0.0025 | 0.0026 | 0.0028 | 0.0032 | 0.0041 | 0.0051 | 70% |
| Cr–F | 1.908 | 1 | 0.0024 | 0.0024 | 0.0026 | 0.0030 | 0.0037 | 0.0046 | 71% |
| Cr–F | 1.908 | 1 | 0.0024 | 0.0024 | 0.0025 | 0.0029 | 0.0037 | 0.0045 | 71% |
| Cr–F | 1.909 | 1 | 0.0024 | 0.0024 | 0.0026 | 0.0030 | 0.0037 | 0.0046 | 73% |
| Cr–F | 1.912 | 1 | 0.0024 | 0.0024 | 0.0026 | 0.0030 | 0.0038 | 0.0047 | 76% |
| Cr–F | 1.912 | 1 | 0.0024 | 0.0024 | 0.0026 | 0.0030 | 0.0038 | 0.0047 | 72% |
| Cr–F | 1.913 | 1 | 0.0024 | 0.0024 | 0.0026 | 0.0030 | 0.0038 | 0.0047 | 73% |
| Cr–F | 1.913 | 1 | 0.0024 | 0.0024 | 0.0026 | 0.0030 | 0.0038 | 0.0047 | 72% |
| Cr–F | 1.913 | 1 | 0.0024 | 0.0024 | 0.0026 | 0.0029 | 0.0037 | 0.0046 | 72% |
| Cr–F | 1.914 | 1 | 0.0024 | 0.0024 | 0.0026 | 0.0030 | 0.0038 | 0.0047 | 72% |
| Cr–F | 1.914 | 1 | 0.0025 | 0.0025 | 0.0027 | 0.0031 | 0.0039 | 0.0048 | 72% |
| Cr–F | 1.914 | 1 | 0.0024 | 0.0024 | 0.0026 | 0.0030 | 0.0038 | 0.0047 | 70% |
| Cr–F | 1.914 | 1 | 0.0024 | 0.0024 | 0.0026 | 0.0030 | 0.0038 | 0.0047 | 69% |
| Cr–F | 1.918 | 1 | 0.0024 | 0.0024 | 0.0026 | 0.0030 | 0.0038 | 0.0047 | 72% |
| Cr–F | 1.923 | 1 | 0.0025 | 0.0025 | 0.0027 | 0.0031 | 0.0040 | 0.0049 | 70% |
| Cr–F | 1.924 | 1 | 0.0025 | 0.0025 | 0.0027 | 0.0031 | 0.0040 | 0.0050 | 70% |
| Pt–F | 1.921 | 1 | 0.0016 | 0.0016 | 0.0017 | 0.0019 | 0.0022 | 0.0027 | 80% |
| Pt–F | 1.922 | 1 | 0.0016 | 0.0016 | 0.0017 | 0.0019 | 0.0023 | 0.0027 | 81% |
| Pt–F | 1.971 | 1 | 0.0017 | 0.0017 | 0.0019 | 0.0021 | 0.0026 | 0.0032 | 82% |
| Pt–F | 1.978 | 1 | 0.0018 | 0.0018 | 0.0019 | 0.0022 | 0.0028 | 0.0034 | 84% |
| Pt–F | 1.982 | 1 | 0.0019 | 0.0019 | 0.0020 | 0.0023 | 0.0029 | 0.0036 | 84% |
| Pt–F | 1.983 | 1 | 0.0019 | 0.0019 | 0.0020 | 0.0023 | 0.0029 | 0.0036 | 79% |
| Pt–F | 1.984 | 1 | 0.0019 | 0.0019 | 0.0020 | 0.0023 | 0.0029 | 0.0036 | 79% |
| Pt–F | 1.984 | 1 | 0.0018 | 0.0019 | 0.0020 | 0.0023 | 0.0029 | 0.0036 | 81% |
| Pt–F | 2.006 | 1 | 0.0019 | 0.0020 | 0.0021 | 0.0024 | 0.0031 | 0.0038 | 75% |
| Pt–F | 2.008 | 1 | 0.0019 | 0.0020 | 0.0021 | 0.0024 | 0.0031 | 0.0038 | 76% |
| Pt–F | 2.098 | 1 | 0.0023 | 0.0024 | 0.0028 | 0.0034 | 0.0045 | 0.0057 | 65% |
| Pt–F | 2.099 | 1 | 0.0023 | 0.0024 | 0.0028 | 0.0034 | 0.0045 | 0.0057 | 65% |
| Pt–F | 2.119 | 1 | 0.0026 | 0.0027 | 0.0032 | 0.0040 | 0.0054 | 0.0069 | 63% |
| Pt–F | 2.124 | 1 | 0.0026 | 0.0027 | 0.0032 | 0.0040 | 0.0055 | 0.0070 | 61% |
| Pt–F | 2.156 | 1 | 0.0024 | 0.0026 | 0.0033 | 0.0042 | 0.0057 | 0.0073 | 57% |
| Pt–F | 2.160 | 1 | 0.0024 | 0.0026 | 0.0033 | 0.0042 | 0.0058 | 0.0074 | 59% |

Where a shell is narrow, a measurement sees its thermal σ² and the static variance of its lengths added together. By kind, and split at any gap of over 0.2 Å, these are:

| Pair | Contacts in the primitive cell | Mean length (Å) | Static variance (Å²) | Thermal σ² at 20 K (Å²) | At 300 K | Range of lengths (Å) | Range of σ² at 300 K |
| --- | --- | --- | --- | --- | --- | --- | --- |
| Be–F | 8 | 1.539 | 0.0000 | 0.0035 | 0.0037 | 1.531 to 1.546 | 0.0036 to 0.0038 |
| Cr–F | 24 | 1.907 | 0.0002 | 0.0024 | 0.0030 | 1.867 to 1.924 | 0.0026 to 0.0032 |
| Pt–F | 16 | 2.031 | 0.0062 | 0.0020 | 0.0028 | 1.921 to 2.160 | 0.0019 to 0.0042 |

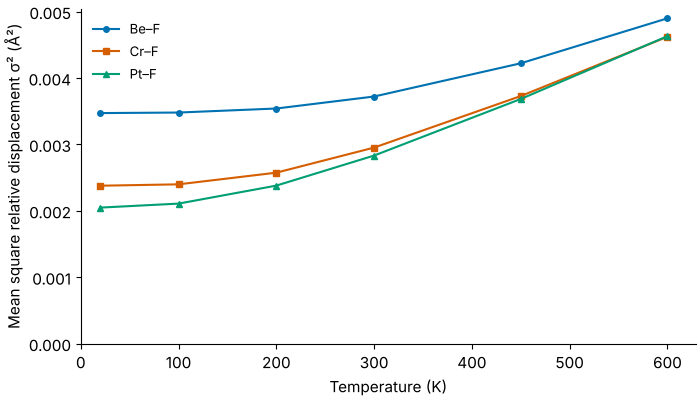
The mean σ² of each kind of near contact in S10. A stiff bond has a small value that rises slowly.

### Pair distribution

Every pair within 13.5 Å adds a Gaussian of variance σ² at its distance. With ρᵢⱼ(r) the pairs of two elements per Å and per atom, each counted from both of its atoms, ρ the atoms per Å³ and w an element's weight, G(r) = Σ wᵢ·wⱼ·ρᵢⱼ(r)/(⟨w⟩²·r) − 4πr·ρ. Here ρ = 1/11.900. For X-rays w is taken as the atomic number, and for neutrons it is the natural element's scattering length in pymatgen's table. At 300 K, in 1/Å²:

| r (Å) | X-rays | neutrons |
| --- | --- | --- |
| 1.20 | −1.27 | −1.27 |
| 1.30 | −1.37 | −1.37 |
| 1.40 | −1.46 | −1.28 |
| 1.50 | −1.41 | 0.45 |
| 1.60 | −1.57 | −0.26 |
| 1.70 | −1.79 | −1.72 |
| 1.80 | −1.31 | −1.36 |
| 1.90 | 3.17 | 2.39 |
| 2.00 | 2.95 | 1.77 |
| 2.10 | 0.00 | −0.58 |
| 2.20 | −1.30 | −1.56 |
| 2.30 | −2.33 | −2.29 |
| 2.40 | −2.25 | −1.77 |
| 2.50 | 5.12 | 0.74 |
| 2.60 | 2.97 | 2.09 |
| 2.70 | −1.38 | 2.76 |
| 2.80 | −1.46 | 2.29 |
| 2.90 | −1.71 | 0.60 |
| 3.00 | −2.17 | −0.71 |
| 3.10 | −2.20 | −1.22 |
| 3.20 | −1.85 | −1.15 |
| 3.30 | 1.36 | −0.49 |
| 3.40 | 2.69 | −0.05 |
| 3.50 | 1.00 | −0.34 |
| 3.60 | 1.52 | −0.29 |
| 3.70 | 1.08 | 0.11 |
| 3.80 | −0.13 | 0.67 |
| 3.90 | 1.30 | 0.27 |
| 4.00 | −0.93 | −0.93 |
| 4.10 | −1.23 | −1.43 |
| 4.20 | −1.52 | −1.32 |
| 4.30 | −0.85 | −0.67 |
| 4.40 | 3.73 | 0.66 |
| 4.50 | 6.99 | 1.78 |
| 4.60 | 2.62 | 1.87 |
| 4.70 | 1.51 | 1.71 |
| 4.80 | 2.93 | 1.60 |
| 4.90 | 0.11 | 0.41 |
| 5.00 | −2.04 | −0.70 |
| 5.10 | −2.16 | −0.62 |
| 5.20 | −2.02 | 0.04 |
| 5.30 | −1.09 | 0.57 |
| 5.40 | 0.08 | 0.52 |
| 5.50 | −0.84 | −0.35 |
| 5.60 | −2.13 | −1.15 |
| 5.70 | −1.61 | −1.13 |
| 5.80 | −0.67 | −0.82 |
| 5.90 | −0.44 | −0.81 |
| 6.00 | −0.89 | −1.02 |
| 6.10 | −1.45 | −1.29 |
| 6.20 | −1.27 | −1.59 |
| 6.30 | −0.09 | −1.34 |
| 6.40 | 2.07 | −0.12 |
| 6.50 | 6.21 | 1.47 |
| 6.60 | 7.51 | 1.85 |
| 6.70 | 2.64 | 0.94 |
| 6.80 | −0.59 | 0.76 |
| 6.90 | 0.00 | 1.47 |
| 7.00 | 2.07 | 2.09 |
| 7.10 | 1.82 | 1.71 |
| 7.20 | −0.04 | 0.77 |
| 7.30 | −0.90 | 0.15 |
| 7.40 | −1.34 | −0.27 |
| 7.50 | −1.50 | −0.70 |
| 7.60 | −0.43 | −0.97 |
| 7.70 | 0.85 | −0.94 |
| 7.80 | −1.13 | −1.05 |
| 7.90 | −2.22 | −0.93 |
| 8.00 | −1.32 | −0.70 |

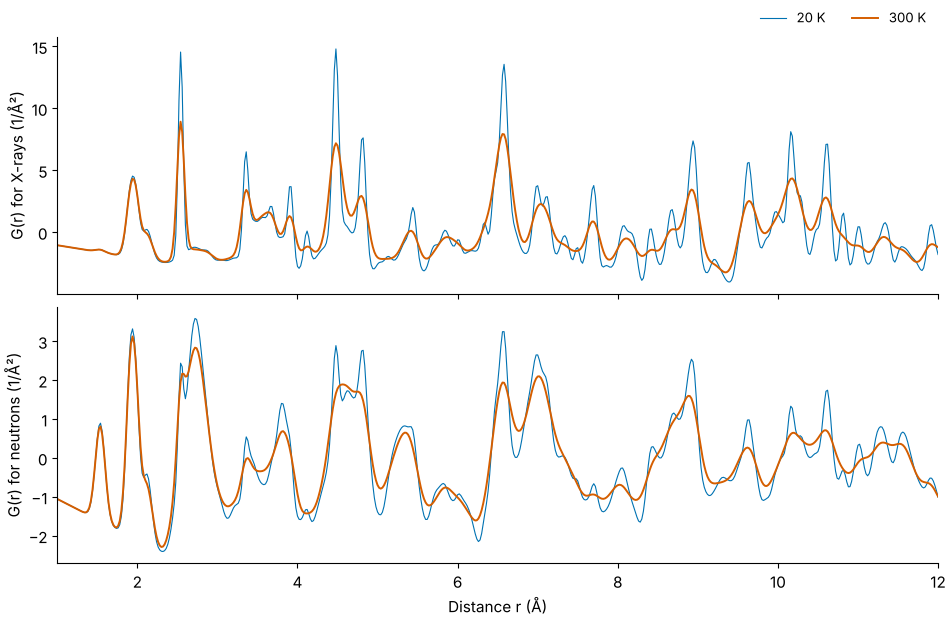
The reduced pair distribution function of S10 at 20 and 300 K, weighted for X-rays and for neutrons. The peaks' widths come from harmonic vibration alone, with no instrument's blur.

### Kinetic energies and isotopes

An atom's kinetic energy K is half of its share of every mode's energy, and its mean force constant is its mass times its mean square angular frequency. K exceeds the classical 3kT/2 by an amount that, when hot, goes as the force constant over the mass, so among one element's sites the stiffest draws the heavy isotopes most. Modes too soft to count elsewhere are given their classical energy here. For a nominal isotope one unit heavier than the element's mean mass m, whether or not it has one, ln β = (K/kT − 3/2)/(m + 1), to first order in the mass. For the first site below at 300 K that is (73.599/25.852 − 1.5)/(9.01 + 1) = 134.53×10⁻³. Between two phases at equilibrium the difference of their 1000 ln β is the vibrational part of the fractionation, per thousand. In the heaviest elements the nucleus's size matters more.

| Element | Atoms | Nearest neighbour (Å) | K at 20 K (meV) | K at 300 K | K at 600 K | Force constant (N/m) | 1000 ln β at 300 K | At 600 K |
| --- | --- | --- | --- | --- | --- | --- | --- | --- |
| Be | 1 | 1.531 | 67.425 | 73.599 | 97.820 | 308 | 134.53 | 39.14 |
| Be | 1 | 1.535 | 66.746 | 72.929 | 97.367 | 301 | 131.94 | 38.27 |
| F | 1 | 1.912 | 32.142 | 48.642 | 82.793 | 161 | 19.08 | 5.06 |
| F | 1 | 1.913 | 32.484 | 48.736 | 82.840 | 163 | 19.26 | 5.11 |
| F | 1 | 1.914 | 32.452 | 48.667 | 82.795 | 161 | 19.13 | 5.07 |
| F | 1 | 1.912 | 31.833 | 48.491 | 82.715 | 159 | 18.79 | 4.99 |
| F | 1 | 1.908 | 32.402 | 48.650 | 82.786 | 161 | 19.10 | 5.06 |
| F | 1 | 1.908 | 32.006 | 48.635 | 82.799 | 162 | 19.07 | 5.07 |
| F | 1 | 1.909 | 32.455 | 48.761 | 82.859 | 163 | 19.31 | 5.13 |
| F | 1 | 1.906 | 32.285 | 48.723 | 82.840 | 163 | 19.24 | 5.11 |
| F | 1 | 1.907 | 29.454 | 46.980 | 81.857 | 132 | 15.87 | 4.16 |
| F | 1 | 1.867 | 31.760 | 48.502 | 82.726 | 159 | 18.81 | 5.00 |
| F | 1 | 1.984 | 36.825 | 51.090 | 84.112 | 202 | 23.81 | 6.34 |
| F | 1 | 1.922 | 31.350 | 48.950 | 83.040 | 170 | 19.68 | 5.30 |
| F | 1 | 1.921 | 31.480 | 49.033 | 83.089 | 172 | 19.84 | 5.35 |
| F | 1 | 1.983 | 36.910 | 51.149 | 84.145 | 203 | 23.93 | 6.37 |
| F | 1 | 1.542 | 31.123 | 49.096 | 83.187 | 176 | 19.96 | 5.45 |
| F | 1 | 1.900 | 34.403 | 50.042 | 83.576 | 186 | 21.79 | 5.82 |
| F | 1 | 1.538 | 32.568 | 50.213 | 83.840 | 197 | 22.12 | 6.08 |
| F | 1 | 1.535 | 34.120 | 50.679 | 84.135 | 207 | 23.02 | 6.36 |
| F | 1 | 1.546 | 32.940 | 49.625 | 83.428 | 182 | 20.98 | 5.68 |
| F | 1 | 1.900 | 33.315 | 49.661 | 83.394 | 181 | 21.05 | 5.65 |
| F | 1 | 1.905 | 29.388 | 46.947 | 81.840 | 131 | 15.80 | 4.14 |
| F | 1 | 1.867 | 31.818 | 48.521 | 82.736 | 160 | 18.85 | 5.01 |
| F | 1 | 1.541 | 33.836 | 50.538 | 83.973 | 200 | 22.75 | 6.21 |
| F | 1 | 1.531 | 33.635 | 50.805 | 84.220 | 209 | 23.26 | 6.45 |
| Cr | 1 | 1.867 | 31.990 | 48.738 | 82.846 | 446 | 7.27 | 1.93 |
| Cr | 1 | 1.867 | 32.024 | 48.763 | 82.858 | 447 | 7.29 | 1.93 |
| Cr | 1 | 1.900 | 32.122 | 48.888 | 82.934 | 454 | 7.38 | 1.96 |
| Cr | 1 | 1.898 | 32.043 | 48.890 | 82.946 | 455 | 7.38 | 1.97 |
| Pt | 1 | 1.983 | 15.752 | 41.588 | 79.006 | 454 | 0.55 | 0.14 |
| Pt | 1 | 1.971 | 13.231 | 41.446 | 78.961 | 443 | 0.53 | 0.14 |
| Pt | 1 | 1.922 | 16.408 | 41.929 | 79.193 | 513 | 0.62 | 0.16 |
| Pt | 1 | 1.921 | 16.437 | 41.940 | 79.199 | 515 | 0.62 | 0.16 |

## Limits

The motion is harmonic, so the peaks are symmetric. These values have no error bar of their own. The potential has no spins, so magnetic order, its heat capacity and its coupling to the lattice are left out. No separate long-range electric term is added to the phonons, so the splitting of longitudinal from transverse optical modes is missing at Γ and rough near it.
